# The melt: density, structure, diffusion, conductivity and viscosity: Np5Ge4F28, polymorph S4

The nominal charges in Np5Ge4F28 are Np +4, Ge +2 and F -1.

Classical molecular dynamics of the melt in the open learned potential PET-OMat (pet-omat-s v1.0.0), which learned PBE and PBE+U, with diffusion from mean squared displacements and viscosity from the Green–Kubo relation. A melt has no memory of a polymorph, so this holds for the composition. The box holds 148 atoms for 41 ps, so the melt cannot part into two liquids or lose a gas as a real one might, and diffusion in so small a box is somewhat too slow. The nuclei are classical, and the potential has no explicit electrons. PET-OMat has no spin–orbit coupling, and no bar covers that. The atomic mass is taken as 237 for Np, and the heat and damage of radioactive decay are left out.

A box of 148 atoms was melted at 1040 K and drawn out into a cube. Copies were run at 1.05, 1.2 and 1.35 times 710 K, a working value that was set from the runs on polymorph S4 and is not a melting point. Each settled for 6 ps and was measured for 10 ps at zero pressure, and then ran for 25 ps at its mean volume with a weak thermostat. The time step was 2 fs.

A run is left out if it swelled to over 2.5 times the volume of the crystal at rest, as when something boils off, or if its volume drifted steadily by over 6% from the first three tenths of the measured stretch to the last three. So is any run hotter than one that swelled.

| T (K) | Volume over the crystal's | Drift (%) | Kept |
| --- | --- | --- | --- |
| 750 | 1.28 ± 0.01 | -2.3 | yes |
| 850 | 1.37 ± 0.02 | 2.8 | yes |
| 960 | 1.39 ± 0.04 | 5.0 | yes |

At 960 K the volume still changed by over 3%, so the values there are rough.

## Density and heat capacity

The enthalpy is measured from the crystal at rest, whose volume is 17.34 Å³ per atom. Errors are from five blocks, and are doubled, since a melt's blocks are correlated. The density is 1.66054 × 54.263/V, where 54.263 is the mean atomic mass.

| T set (K) | T found (K) | Enthalpy (meV/atom) | V (Å³/atom) | Density (g/cm³) |
| --- | --- | --- | --- | --- |
| 750 | 750 | 237.2 ± 7.3 | 22.22 ± 0.20 | 4.055 ± 0.037 |
| 850 | 853 | 274.4 ± 8.9 | 23.78 ± 0.38 | 3.790 ± 0.060 |
| 960 | 946 | 306.0 ± 3.5 | 24.17 ± 0.62 | 3.729 ± 0.096 |

A melt that is still settling, or boiling, shows a drift. These are successive tenths of each measured stretch, as the enthalpy and V.

| Tenth | 750 K | 850 K | 960 K |
| --- | --- | --- | --- |
| 1 | 246.6, 22.46 | 289.2, 23.48 | 314.6, 23.76 |
| 2 | 247.9, 22.56 | 274.8, 23.73 | 311.3, 23.80 |
| 3 | 239.4, 22.22 | 280.2, 23.56 | 300.4, 23.20 |
| 4 | 235.1, 22.20 | 286.0, 23.42 | 307.6, 23.40 |
| 5 | 234.7, 22.32 | 256.2, 23.38 | 298.3, 23.78 |
| 6 | 235.7, 22.38 | 260.2, 23.36 | 310.4, 24.27 |
| 7 | 242.4, 22.37 | 274.9, 24.05 | 310.3, 25.17 |
| 8 | 239.9, 21.91 | 271.7, 24.03 | 297.5, 24.82 |
| 9 | 230.3, 21.83 | 274.9, 24.29 | 308.4, 24.43 |
| 10 | 220.2, 21.98 | 275.5, 24.47 | 301.2, 25.03 |

A straight line's slope is Σ (T − T̄) y / Σ (T − T̄)², with the temperatures found, and its error is from the points' errors or their scatter, whichever is larger. With y = ln V the expansion is 8.30/19225 = 432 ± 138 × 10⁻⁶/K, and with y the enthalpy the heat capacity is 6749/19225 = 0.3511 meV/K per atom, or 4.07 ± 0.48 k.

## Structure

g(r) is the density of one element's atoms at a distance r from another's, over their mean density. It was gathered in steps of 0.05 Å, and is printed in steps of 0.1 Å from the first that isn't empty.

At 750 K:

| r (Å) | F–F | F–Ge | F–Np | Ge–Ge | Ge–Np | Np–Np |
| --- | --- | --- | --- | --- | --- | --- |
| 1.65 | 0 | 0.09 | 0 | 0 | 0 | 0 |
| 1.75 | 0 | 1.94 | 0 | 0 | 0 | 0 |
| 1.85 | 0 | 3.96 | 0.04 | 0 | 0 | 0 |
| 1.95 | 0 | 4.28 | 1.54 | 0 | 0 | 0 |
| 2.05 | 0 | 3.53 | 5.36 | 0 | 0 | 0 |
| 2.15 | 0.01 | 2.02 | 6.43 | 0 | 0 | 0 |
| 2.25 | 0.05 | 1.11 | 6.96 | 0 | 0 | 0 |
| 2.35 | 0.22 | 0.83 | 5.08 | 0 | 0 | 0 |
| 2.45 | 0.64 | 0.68 | 2.82 | 0 | 0 | 0 |
| 2.55 | 1.15 | 0.60 | 1.30 | 0 | 0 | 0 |
| 2.65 | 1.72 | 0.58 | 0.63 | 0 | 0 | 0 |
| 2.75 | 2.15 | 0.48 | 0.31 | 0 | 0 | 0 |
| 2.85 | 2.23 | 0.55 | 0.19 | 0 | 0 | 0 |
| 2.95 | 2.21 | 0.50 | 0.11 | 0 | 0 | 0 |
| 3.05 | 1.89 | 0.49 | 0.11 | 0 | 0 | 0 |
| 3.15 | 1.68 | 0.53 | 0.09 | 0 | 0 | 0 |
| 3.25 | 1.42 | 0.53 | 0.11 | 0.09 | 0 | 0 |
| 3.35 | 1.18 | 0.56 | 0.15 | 0.32 | 0.13 | 0 |
| 3.45 | 1.02 | 0.55 | 0.18 | 0.43 | 0.24 | 0.02 |
| 3.55 | 0.87 | 0.60 | 0.24 | 0.62 | 0.53 | 0.03 |
| 3.65 | 0.74 | 0.68 | 0.30 | 0.92 | 0.65 | 0.17 |
| 3.75 | 0.70 | 0.74 | 0.42 | 1.04 | 0.79 | 0.46 |
| 3.85 | 0.67 | 0.86 | 0.47 | 1.27 | 1.05 | 0.76 |
| 3.95 | 0.73 | 0.92 | 0.60 | 1.60 | 1.82 | 0.90 |
| 4.05 | 0.79 | 0.90 | 0.71 | 1.23 | 2.46 | 0.92 |
| 4.15 | 0.86 | 1.06 | 0.93 | 1.42 | 3.06 | 0.94 |
| 4.25 | 0.94 | 1.07 | 0.96 | 1.37 | 2.99 | 2.14 |
| 4.35 | 0.99 | 1.15 | 1.02 | 0.86 | 2.42 | 2.98 |
| 4.45 | 0.98 | 1.24 | 1.25 | 1.12 | 1.76 | 3.91 |
| 4.55 | 0.93 | 1.23 | 1.25 | 0.88 | 1.29 | 3.54 |
| 4.65 | 0.91 | 1.23 | 1.31 | 0.89 | 1.21 | 2.01 |
| 4.75 | 0.86 | 1.18 | 1.33 | 0.91 | 1.12 | 0.97 |
| 4.85 | 0.88 | 1.25 | 1.34 | 0.77 | 1.05 | 0.43 |
| 4.95 | 0.90 | 1.16 | 1.36 | 0.75 | 1.02 | 0.45 |
| 5.05 | 0.92 | 1.18 | 1.27 | 1.01 | 0.86 | 0.28 |
| 5.15 | 0.95 | 1.05 | 1.25 | 0.83 | 1.11 | 0.30 |
| 5.25 | 0.98 | 0.98 | 1.16 | 0.75 | 0.85 | 0.31 |
| 5.35 | 1.02 | 1.00 | 1.04 | 1.00 | 0.98 | 0.43 |
| 5.45 | 1.05 | 0.96 | 0.95 | 0.83 | 1.06 | 0.50 |
| 5.55 | 1.06 | 0.98 | 0.90 | 1.09 | 0.99 | 0.59 |
| 5.65 | 1.10 | 0.97 | 0.82 | 0.85 | 1.04 | 0.57 |
| 5.75 | 1.07 | 1.00 | 0.84 | 0.90 | 1.06 | 0.59 |
| 5.85 | 1.06 | 1.00 | 0.77 | 0.80 | 1.07 | 0.77 |
| 5.95 | 1.04 | 1.05 | 0.82 | 1.02 | 1.08 | 0.91 |

At 850 K:

| r (Å) | F–F | F–Ge | F–Np | Ge–Ge | Ge–Np | Np–Np |
| --- | --- | --- | --- | --- | --- | --- |
| 1.65 | 0 | 0.14 | 0 | 0 | 0 | 0 |
| 1.75 | 0 | 2.25 | 0 | 0 | 0 | 0 |
| 1.85 | 0 | 4.58 | 0.03 | 0 | 0 | 0 |
| 1.95 | 0 | 4.53 | 1.61 | 0 | 0 | 0 |
| 2.05 | 0 | 3.08 | 6.15 | 0 | 0 | 0 |
| 2.15 | 0.01 | 2.05 | 6.96 | 0 | 0 | 0 |
| 2.25 | 0.07 | 1.34 | 6.68 | 0 | 0 | 0 |
| 2.35 | 0.32 | 0.86 | 5.21 | 0 | 0 | 0 |
| 2.45 | 0.75 | 0.66 | 2.85 | 0 | 0 | 0 |
| 2.55 | 1.26 | 0.58 | 1.57 | 0 | 0 | 0 |
| 2.65 | 1.75 | 0.49 | 0.74 | 0 | 0 | 0 |
| 2.75 | 2.12 | 0.54 | 0.42 | 0 | 0 | 0 |
| 2.85 | 2.23 | 0.54 | 0.21 | 0 | 0 | 0 |
| 2.95 | 2.13 | 0.50 | 0.18 | 0 | 0 | 0 |
| 3.05 | 1.97 | 0.52 | 0.14 | 0.07 | 0 | 0 |
| 3.15 | 1.70 | 0.50 | 0.14 | 0.10 | 0.01 | 0 |
| 3.25 | 1.43 | 0.52 | 0.15 | 0.32 | 0.14 | 0 |
| 3.35 | 1.22 | 0.57 | 0.17 | 0.40 | 0.05 | 0.04 |
| 3.45 | 1.04 | 0.53 | 0.20 | 0.52 | 0.34 | 0.02 |
| 3.55 | 0.92 | 0.65 | 0.27 | 0.60 | 0.48 | 0.10 |
| 3.65 | 0.81 | 0.70 | 0.29 | 1.09 | 0.62 | 0.30 |
| 3.75 | 0.73 | 0.73 | 0.37 | 1.80 | 0.94 | 0.80 |
| 3.85 | 0.70 | 0.82 | 0.47 | 1.78 | 1.10 | 1.21 |
| 3.95 | 0.75 | 0.93 | 0.65 | 1.98 | 1.60 | 1.33 |
| 4.05 | 0.81 | 0.95 | 0.78 | 1.71 | 1.99 | 1.44 |
| 4.15 | 0.87 | 0.98 | 0.83 | 1.90 | 2.75 | 1.43 |
| 4.25 | 0.95 | 1.11 | 0.93 | 1.25 | 2.58 | 1.68 |
| 4.35 | 0.99 | 1.13 | 1.08 | 1.21 | 2.23 | 3.19 |
| 4.45 | 0.97 | 1.23 | 1.16 | 1.05 | 1.47 | 3.38 |
| 4.55 | 0.94 | 1.21 | 1.30 | 1.06 | 1.17 | 3.29 |
| 4.65 | 0.93 | 1.21 | 1.33 | 1.05 | 1.03 | 2.00 |
| 4.75 | 0.90 | 1.15 | 1.37 | 0.94 | 0.99 | 1.16 |
| 4.85 | 0.87 | 1.07 | 1.41 | 0.86 | 0.79 | 0.73 |
| 4.95 | 0.93 | 1.13 | 1.37 | 0.79 | 0.85 | 0.46 |
| 5.05 | 0.89 | 1.09 | 1.30 | 0.88 | 0.91 | 0.41 |
| 5.15 | 0.92 | 1.08 | 1.20 | 0.96 | 0.80 | 0.34 |
| 5.25 | 1.00 | 0.98 | 1.18 | 0.77 | 0.97 | 0.45 |
| 5.35 | 1.02 | 0.95 | 1.07 | 0.83 | 0.92 | 0.41 |
| 5.45 | 1.02 | 0.97 | 0.96 | 0.96 | 1.00 | 0.57 |
| 5.55 | 1.06 | 0.96 | 0.91 | 0.94 | 1.05 | 0.63 |
| 5.65 | 1.05 | 0.97 | 0.90 | 1.08 | 1.17 | 0.68 |
| 5.75 | 1.03 | 0.98 | 0.83 | 0.75 | 1.23 | 0.73 |
| 5.85 | 1.05 | 0.97 | 0.83 | 1.00 | 1.02 | 0.75 |
| 5.95 | 1.04 | 0.99 | 0.86 | 0.95 | 1.08 | 0.93 |

At 960 K:

| r (Å) | F–F | F–Ge | F–Np | Ge–Ge | Ge–Np | Np–Np |
| --- | --- | --- | --- | --- | --- | --- |
| 1.65 | 0 | 0.32 | 0 | 0 | 0 | 0 |
| 1.75 | 0 | 2.58 | 0 | 0 | 0 | 0 |
| 1.85 | 0 | 4.50 | 0.06 | 0 | 0 | 0 |
| 1.95 | 0 | 4.21 | 1.99 | 0 | 0 | 0 |
| 2.05 | 0 | 3.03 | 6.01 | 0 | 0 | 0 |
| 2.15 | 0.02 | 1.88 | 6.98 | 0 | 0 | 0 |
| 2.25 | 0.09 | 1.26 | 6.66 | 0 | 0 | 0 |
| 2.35 | 0.36 | 0.91 | 4.88 | 0 | 0 | 0 |
| 2.45 | 0.76 | 0.65 | 2.90 | 0 | 0 | 0 |
| 2.55 | 1.27 | 0.50 | 1.54 | 0 | 0 | 0 |
| 2.65 | 1.76 | 0.50 | 0.82 | 0 | 0 | 0 |
| 2.75 | 2.02 | 0.43 | 0.46 | 0 | 0 | 0 |
| 2.85 | 2.16 | 0.49 | 0.31 | 0 | 0 | 0 |
| 2.95 | 2.11 | 0.48 | 0.23 | 0.12 | 0 | 0 |
| 3.05 | 1.93 | 0.53 | 0.15 | 0.04 | 0 | 0 |
| 3.15 | 1.68 | 0.48 | 0.19 | 0.25 | 0 | 0 |
| 3.25 | 1.47 | 0.48 | 0.17 | 0.44 | 0.04 | 0 |
| 3.35 | 1.27 | 0.55 | 0.17 | 0.44 | 0.18 | 0 |
| 3.45 | 1.06 | 0.55 | 0.27 | 0.74 | 0.27 | 0.06 |
| 3.55 | 0.92 | 0.64 | 0.24 | 1.23 | 0.35 | 0.20 |
| 3.65 | 0.82 | 0.70 | 0.33 | 1.14 | 0.66 | 0.34 |
| 3.75 | 0.78 | 0.73 | 0.44 | 2.03 | 0.65 | 0.74 |
| 3.85 | 0.73 | 0.81 | 0.51 | 1.69 | 0.89 | 1.14 |
| 3.95 | 0.77 | 0.83 | 0.67 | 1.81 | 1.35 | 1.04 |
| 4.05 | 0.84 | 0.88 | 0.81 | 1.78 | 1.66 | 1.36 |
| 4.15 | 0.90 | 1.03 | 0.89 | 2.09 | 2.15 | 1.74 |
| 4.25 | 0.95 | 1.00 | 0.99 | 1.55 | 2.40 | 2.25 |
| 4.35 | 0.99 | 1.11 | 1.09 | 1.19 | 1.97 | 3.14 |
| 4.45 | 0.94 | 1.11 | 1.15 | 1.11 | 1.36 | 4.13 |
| 4.55 | 0.94 | 1.14 | 1.24 | 1.26 | 1.04 | 3.40 |
| 4.65 | 0.87 | 1.09 | 1.30 | 1.03 | 0.94 | 2.68 |
| 4.75 | 0.88 | 1.08 | 1.32 | 1.09 | 0.89 | 1.32 |
| 4.85 | 0.86 | 1.20 | 1.34 | 1.12 | 0.89 | 0.55 |
| 4.95 | 0.89 | 1.04 | 1.33 | 0.72 | 0.97 | 0.40 |
| 5.05 | 0.92 | 1.03 | 1.35 | 0.97 | 0.80 | 0.48 |
| 5.15 | 0.99 | 1.10 | 1.21 | 1.16 | 0.92 | 0.37 |
| 5.25 | 1.02 | 1.07 | 1.18 | 0.89 | 0.85 | 0.44 |
| 5.35 | 1.01 | 0.93 | 1.08 | 1.07 | 0.89 | 0.49 |
| 5.45 | 1.02 | 0.95 | 0.98 | 0.95 | 0.97 | 0.51 |
| 5.55 | 1.02 | 0.94 | 0.98 | 0.96 | 0.99 | 0.54 |
| 5.65 | 1.06 | 0.99 | 0.88 | 0.86 | 0.95 | 0.63 |
| 5.75 | 1.07 | 0.96 | 0.83 | 1.04 | 0.97 | 0.83 |
| 5.85 | 1.03 | 1.01 | 0.86 | 0.89 | 1.06 | 0.73 |
| 5.95 | 1.07 | 1.03 | 0.85 | 1.00 | 1.09 | 0.85 |

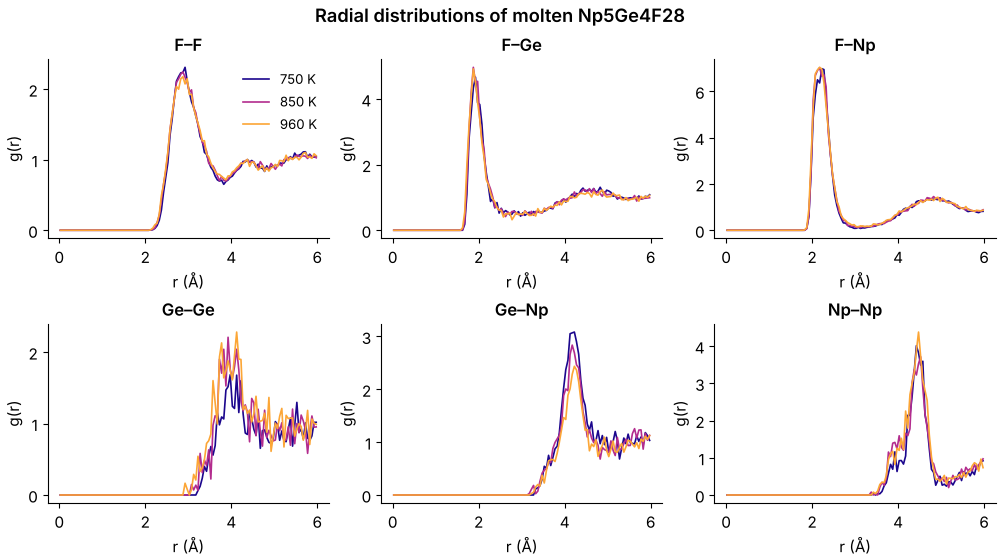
The radial distribution of each pair of elements in molten Np5Ge4F28, at 750, 850 and 960 K.

The number of neighbours is the integral of 4πr²ρ g(r) out to the minimum after the first peak, on the finer steps. A peak under 0.8 doesn't count, and a pair is left out unless g(r), smoothed, then falls to under 1 and under 0.6 of the peak within the range gathered.

| T (K) | Pair | Peak (Å) | Height | Minimum (Å) | Of the second round the first | Of the first round the second |
| --- | --- | --- | --- | --- | --- | --- |
| 750 | F–F | 2.93 | 2.3 | 3.85 | 8.08 | 8.08 |
| 850 | F–F | 2.88 | 2.2 | 3.85 | 7.77 | 7.77 |
| 960 | F–F | 2.88 | 2.2 | 3.90 | 7.87 | 7.87 |
| 750 | F–Ge | 1.93 | 4.7 | 3.10 | 0.61 | 4.25 |
| 850 | F–Ge | 1.88 | 5.0 | 3.00 | 0.56 | 3.93 |
| 960 | F–Ge | 1.88 | 4.9 | 2.80 | 0.49 | 3.42 |
| 750 | F–Np | 2.23 | 7.0 | 3.15 | 1.20 | 6.74 |
| 850 | F–Np | 2.18 | 7.0 | 3.15 | 1.20 | 6.70 |
| 960 | F–Np | 2.18 | 7.0 | 3.30 | 1.21 | 6.78 |
| 750 | Ge–Ge | 3.98 | 1.7 | 4.90 | 1.66 | 1.66 |
| 850 | Ge–Ge | 3.93 | 2.2 | 5.00 | 2.02 | 2.02 |
| 960 | Ge–Ge | 4.12 | 2.3 | 5.00 | 2.19 | 2.19 |
| 750 | Ge–Np | 4.23 | 3.1 | 5.30 | 3.86 | 3.09 |
| 850 | Ge–Np | 4.17 | 2.8 | 4.95 | 2.65 | 2.12 |
| 960 | Ge–Np | 4.23 | 2.4 | 5.05 | 2.46 | 1.97 |
| 750 | Np–Np | 4.42 | 4.0 | 5.15 | 3.12 | 3.12 |
| 850 | Np–Np | 4.53 | 3.7 | 5.20 | 3.19 | 3.19 |
| 960 | Np–Np | 4.48 | 4.4 | 5.15 | 3.39 | 3.39 |

## Diffusion

The mean squared displacement of F, in Å²:

| Time (ps) | 750 K | 850 K | 960 K |
| --- | --- | --- | --- |
| 0.1 | 0.37 | 0.42 | 0.48 |
| 0.2 | 0.65 | 0.75 | 0.90 |
| 0.3 | 0.88 | 1.03 | 1.27 |
| 0.5 | 1.23 | 1.51 | 1.92 |
| 0.7 | 1.56 | 1.94 | 2.55 |
| 1.1 | 2.06 | 2.67 | 3.68 |
| 1.7 | 2.63 | 3.55 | 5.15 |
| 2.5 | 3.32 | 4.65 | 6.81 |
| 3.8 | 4.52 | 6.18 | 9.22 |
| 5.0 | 5.48 | 7.66 | 11.25 |
| 6.2 | 6.46 | 9.07 | 13.11 |
| 7.5 | 7.46 | 10.43 | 15.30 |
| 8.8 | 8.43 | 12.04 | 17.54 |
| 10.0 | 9.11 | 13.36 | 19.97 |

The mean squared displacement of Ge, in Å²:

| Time (ps) | 750 K | 850 K | 960 K |
| --- | --- | --- | --- |
| 0.1 | 0.16 | 0.18 | 0.21 |
| 0.2 | 0.38 | 0.45 | 0.57 |
| 0.3 | 0.60 | 0.74 | 0.97 |
| 0.5 | 0.98 | 1.29 | 1.80 |
| 0.7 | 1.28 | 1.77 | 2.60 |
| 1.1 | 1.72 | 2.56 | 4.01 |
| 1.7 | 2.18 | 3.48 | 5.87 |
| 2.5 | 2.72 | 4.52 | 7.89 |
| 3.8 | 3.76 | 6.14 | 10.82 |
| 5.0 | 4.71 | 7.70 | 13.39 |
| 6.2 | 5.60 | 9.13 | 15.67 |
| 7.5 | 6.19 | 10.34 | 18.42 |
| 8.8 | 7.19 | 11.89 | 21.53 |
| 10.0 | 8.02 | 12.73 | 24.51 |

The mean squared displacement of Np, in Å²:

| Time (ps) | 750 K | 850 K | 960 K |
| --- | --- | --- | --- |
| 0.1 | 0.06 | 0.06 | 0.07 |
| 0.2 | 0.15 | 0.17 | 0.19 |
| 0.3 | 0.25 | 0.29 | 0.33 |
| 0.5 | 0.45 | 0.52 | 0.60 |
| 0.7 | 0.62 | 0.73 | 0.86 |
| 1.1 | 0.84 | 1.09 | 1.32 |
| 1.7 | 1.04 | 1.49 | 1.93 |
| 2.5 | 1.28 | 1.97 | 2.60 |
| 3.8 | 1.79 | 2.60 | 3.54 |
| 5.0 | 2.22 | 3.21 | 4.42 |
| 6.2 | 2.62 | 3.75 | 5.11 |
| 7.5 | 3.14 | 4.29 | 5.97 |
| 8.8 | 3.59 | 5.06 | 6.80 |
| 10.0 | 3.92 | 5.57 | 7.95 |

D is a sixth of the slope between a tenth and four tenths of the run, with an error from resampling the atoms. The table has it in 10⁻⁵ cm²/s, which is a tenth of an Å²/ps.

| Element | 750 K | 850 K | 960 K |
| --- | --- | --- | --- |
| F | 1.29 ± 0.09 | 1.93 ± 0.15 | 2.87 ± 0.19 |
| Ge | 1.15 ± 0.11 | 1.85 ± 0.59 | 3.63 ± 0.58 |
| Np | under 0.59 ± 0.06 | 0.80 ± 0.12 | 1.15 ± 0.14 |

At 750 K some element had moved under 2 Å by the end of that stretch. The melt is then too thick, or too near a glass, for a viscosity from a run this short, and the small values of D are upper limits.

No ionic conductivity is given for a run that isn't fluid, or in which 3% of the anions or more are bonded to one another.

## Ionic conductivity

If the ions moved independently with their nominal charges, σ would be Σ N q² D / (V kT), which is 16.02 S/cm when q is in e, D in Å²/ps, V in Å³ and kT in eV. At 850 K that is 16.02 × (112 × 1² × 0.1935 + 16 × 2² × 0.1846 + 20 × 4² × 0.0800)/(3519 × 0.0732) = 3.67 S/cm. Ions that are bound in a complex move together and carry less. So the second value uses the growth of the squared total dipole, Σ q r, between 1 and 3 ps, in the place of 6 t Σ N q² D. Its error is from five blocks.

| T (K) | Independent (S/cm) | Dipole's growth over 6 t V (e²/Å ps) | Together (S/cm) |
| --- | --- | --- | --- |
| 850 | 3.67 ± 0.35 | 3.42e-3 ± 1.05e-3 | 0.75 ± 0.23 |
| 960 | 4.99 ± 0.34 | 7.49e-3 ± 2.31e-3 | 1.45 ± 0.45 |

## Viscosity

The viscosity is V/kT times the integral of a shear stress's correlation with itself. Five independent shear stresses were followed, each in two halves of the run, and the error is the standard error of those ten. The table has the integral in mPa s against its upper limit.

| Limit (ps) | 750 K | 850 K | 960 K |
| --- | --- | --- | --- |
| 0.2 | 0.80 ± 0.06 | 0.83 ± 0.08 | 0.71 ± 0.05 |
| 0.4 | 0.81 ± 0.09 | 0.84 ± 0.14 | 0.74 ± 0.06 |
| 0.6 | 0.96 ± 0.12 | 0.90 ± 0.17 | 0.80 ± 0.07 |
| 0.8 | 1.10 ± 0.15 | 1.02 ± 0.23 | 0.75 ± 0.09 |
| 1.0 | 1.19 ± 0.18 | 1.11 ± 0.24 | 0.77 ± 0.11 |
| 1.2 | 1.21 ± 0.22 | 1.04 ± 0.29 | 0.76 ± 0.12 |
| 1.4 | 1.28 ± 0.24 | 1.16 ± 0.32 | 0.75 ± 0.12 |
| 1.6 | 1.32 ± 0.26 | 1.19 ± 0.32 | 0.78 ± 0.12 |
| 1.8 | 1.29 ± 0.27 | 1.22 ± 0.33 | 0.72 ± 0.14 |
| 2.0 | 1.30 ± 0.26 | 1.17 ± 0.33 | 0.77 ± 0.17 |
| 2.2 | 1.31 ± 0.27 | 1.24 ± 0.38 | 0.82 ± 0.18 |
| 2.4 | 1.31 ± 0.28 | 1.22 ± 0.37 | 0.89 ± 0.17 |
| 2.6 | 1.37 ± 0.29 | 1.29 ± 0.37 | 0.90 ± 0.15 |
| 2.8 | 1.35 ± 0.28 | 1.31 ± 0.37 | 1.00 ± 0.15 |
| 3.0 | 1.46 ± 0.33 | 1.29 ± 0.37 | 1.07 ± 0.15 |
| 3.2 | 1.49 ± 0.31 | 1.35 ± 0.39 | 1.06 ± 0.14 |
| 3.4 | 1.55 ± 0.36 | 1.28 ± 0.42 | 1.08 ± 0.15 |
| 3.6 | 1.55 ± 0.37 | 1.28 ± 0.44 | 1.07 ± 0.15 |
| 3.8 | 1.55 ± 0.37 | 1.26 ± 0.44 | 1.05 ± 0.16 |
| 4.0 | 1.55 ± 0.38 | 1.16 ± 0.45 | 1.06 ± 0.18 |

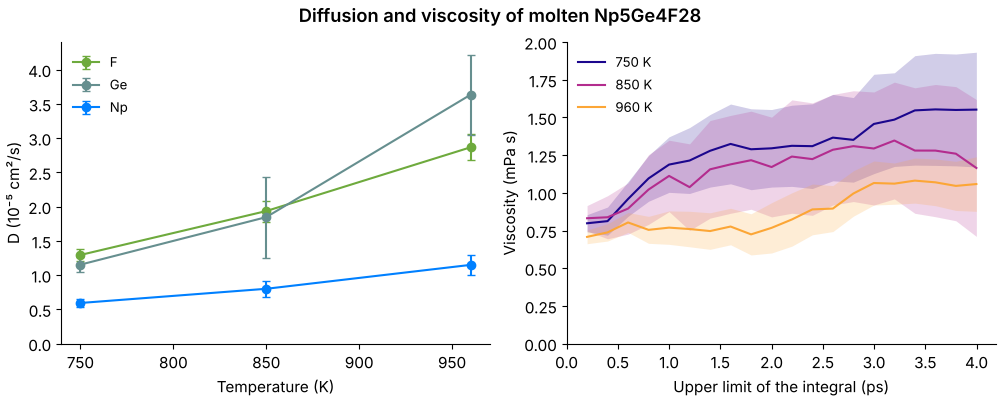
Each element's diffusion coefficient in molten Np5Ge4F28 against temperature (left), and the Green–Kubo integral of its shear stress with its standard error (right). Its noise grows with the limit, so a viscosity is read from the first stretch that rises by under 15%, if there is one, and leaves out any later drift.

Noise grows with the limit, so the value taken is the mean over the first stretch, from 0.6, 1, 1.4 or 2 ps to twice that, in which the integral rises by under 15%. Half that stretch's change is added to its error in quadrature. Failing such a stretch the last is used, and gives only a lower limit if the rise is larger than the error. At 750 K it is not resolved. At 850 K it is 1.15 ± 0.31 mPa s, from 1 to 2 ps. At 960 K it is 0.77 ± 0.10 mPa s, from 0.6 to 1.2 ps.
